# Bound pairs of defects: K4TlSb6AuO18, polymorph F1

The nominal charges in K4TlSb6AuO18 are K +1, Tl +1, Sb +5, Au +1 and O -2.

Defects of opposite charge attract, and two antisites that undo each other can sit side by side. So the cheapest neutral exchanges or pairs of vacancies were put in one cell and relaxed, the first on its chosen site and the second on the nearest site of its kind. A vacancy near its own interstitial wasn't tried. Such a pair may heal, but where it doesn't it can be much cheaper than the two apart. Such a cell is neutral, but its dipole still meets its images. That is taken away as for two point charges, of the size that the two have when apart, in the static permittivity, and half of it joins the error bar, taken at their nominal charges if those are larger.

The supercell of 60 atoms, the settings of VASP's r²SCAN+rVV10, the formation energy and the crystal's chemical potentials are those of the native point defects. There the perfect cell's energy was −864.1712 eV, and HSE06's band edges gave E_v = 1.845 eV and a gap of 3.04 eV.

## The K-on-Tl antisite with the Tl-on-K antisite

The two sites are 3.48 Å apart in the perfect crystal. VASP printed this energy after each step of the relaxation, in eV, and then these last iterations.

```
   1 F= -.86390272E+03 E0= -.86390272E+03  d E =-.150639E-17
   1 F= -.86385089E+03 E0= -.86385089E+03  d E =-.863851E+03
   2 F= -.86406217E+03 E0= -.86406217E+03  d E =-.864062E+03
   3 F= -.86412323E+03 E0= -.86412323E+03  d E =-.864123E+03
   4 F= -.86417730E+03 E0= -.86417730E+03  d E =-.864177E+03
   5 F= -.86418041E+03 E0= -.86418041E+03  d E =-.864180E+03
   6 F= -.86420494E+03 E0= -.86420494E+03  d E =-.864205E+03
   7 F= -.86420429E+03 E0= -.86420429E+03  d E =-.864204E+03
   8 F= -.86421086E+03 E0= -.86421086E+03  d E =-.864211E+03
   9 F= -.86420986E+03 E0= -.86420986E+03  d E =-.864210E+03
  10 F= -.86421220E+03 E0= -.86421220E+03  d E =-.864212E+03
  11 F= -.86421157E+03 E0= -.86421157E+03  d E =-.864212E+03
  12 F= -.86421250E+03 E0= -.86421250E+03  d E =-.864213E+03
   1 F= -.86421230E+03 E0= -.86421230E+03  d E =-.349871E-24

       N       E                     dE             d eps       ncg     rms          rms(c)
DAV:   1    -0.864229158851E+03   -0.86423E+03   -0.11455E+00   424   0.283E+00    0.741E-01
DAV:   2    -0.864217812186E+03    0.11347E-01   -0.55001E-02   432   0.625E-01    0.466E-01
DAV:   3    -0.864212146309E+03    0.56659E-02   -0.13389E-02   440   0.411E-01    0.174E-01
DAV:   4    -0.864212355779E+03   -0.20947E-03   -0.72640E-03   448   0.220E-01    0.102E-01
DAV:   5    -0.864212301516E+03    0.54263E-04   -0.84409E-04   408   0.912E-02
   1 F= -.86421230E+03 E0= -.86421230E+03  d E =-.349871E-24

  free  energy   TOTEN  =      -864.21230152 eV
  energy  without entropy=     -864.21230152  energy(sigma->0) =     -864.21230152
```

With the other k-point the same atoms gave this.

```
   1 F= -.86420347E+03 E0= -.86420347E+03  d E =-.422005E-25
```

Among the native defects, the two relaxed states gave these values.

| State | E_defect − E_perfect (eV) | Far atoms' constant (V) | E_corr (eV) | E_f against the pure elements, at E_F = 0 (eV) |
|---|---|---|---|---|
| K-on-Tl antisite at 0 | 45.001 | 0.000 | 0.000 | −2.10 |
| Tl-on-K antisite at 0 | −45.012 | 0.000 | 0.000 | 2.09 |

The pair's cell lies −864.2123 − (−864.1712) = −0.041 eV from the perfect one, and its largest force ended at 0.038 eV/Å. The relaxation and the second sampling of k took 8 min of wall time on 16 CPU cores. Far apart the two are cheapest at charges 0 and 0, where they cost (45.001) + (0.000) + (−45.012) + (0.000) = −0.011 eV, counting each one's difference and its correction. Their binding energy is −0.011 − (−0.041) = 0.03 ± 0.04 eV, where a positive value means that they attract. The error bar covers the k-points, the corrections and the three relaxations, and leaves out strain between images and the functional. An exchange adds and removes nothing, so the pair costs −0.04 eV under any conditions.

## The Au-on-Tl antisite with the Tl-on-Au antisite

The two sites are 3.00 Å apart in the perfect crystal. VASP printed this energy after each step of the relaxation, in eV, and then these last iterations.

```
   1 F= -.86015279E+03 E0= -.86015279E+03  d E =-.775330E-28
   1 F= -.86156233E+03 E0= -.86156233E+03  d E =-.861562E+03
   2 F= -.86200917E+03 E0= -.86200917E+03  d E =-.862009E+03
   3 F= -.86212509E+03 E0= -.86212509E+03  d E =-.862125E+03
   4 F= -.86217198E+03 E0= -.86217198E+03  d E =-.862172E+03
   5 F= -.86225236E+03 E0= -.86225236E+03  d E =-.862252E+03
   6 F= -.86234066E+03 E0= -.86234066E+03  d E =-.862341E+03
   7 F= -.86247927E+03 E0= -.86247927E+03  d E =-.862479E+03
   8 F= -.86261088E+03 E0= -.86261088E+03  d E =-.862611E+03
   9 F= -.86272538E+03 E0= -.86272538E+03  d E =-.862725E+03
  10 F= -.86278679E+03 E0= -.86278679E+03  d E =-.862787E+03
  11 F= -.86288941E+03 E0= -.86288941E+03  d E =-.862889E+03
  12 F= -.86296485E+03 E0= -.86296485E+03  d E =-.862965E+03
  13 F= -.86301341E+03 E0= -.86301341E+03  d E =-.863013E+03
  14 F= -.86302480E+03 E0= -.86302480E+03  d E =-.863025E+03
  15 F= -.86306064E+03 E0= -.86306064E+03  d E =-.863061E+03
  16 F= -.86305889E+03 E0= -.86305889E+03  d E =-.863059E+03
  17 F= -.86307228E+03 E0= -.86307228E+03  d E =-.863072E+03
  18 F= -.86306940E+03 E0= -.86306940E+03  d E =-.863069E+03
  19 F= -.86307731E+03 E0= -.86307731E+03  d E =-.863077E+03
  20 F= -.86307655E+03 E0= -.86307655E+03  d E =-.863077E+03
  21 F= -.86307926E+03 E0= -.86307926E+03  d E =-.863079E+03
   1 F= -.86307903E+03 E0= -.86307903E+03  d E =-.254137E-26

       N       E                     dE             d eps       ncg     rms          rms(c)
DAV:   1    -0.863116785642E+03   -0.86312E+03   -0.20145E+00   408   0.399E+00    0.101E+00
DAV:   2    -0.863093491523E+03    0.23294E-01   -0.14327E-01   440   0.991E-01    0.641E-01
DAV:   3    -0.863080457519E+03    0.13034E-01   -0.23304E-02   440   0.607E-01    0.296E-01
DAV:   4    -0.863079190385E+03    0.12671E-02   -0.21702E-02   480   0.489E-01    0.140E-01
DAV:   5    -0.863079125276E+03    0.65108E-04   -0.36743E-03   440   0.174E-01    0.832E-02
DAV:   6    -0.863079027453E+03    0.97823E-04   -0.62788E-04   408   0.724E-02
   1 F= -.86307903E+03 E0= -.86307903E+03  d E =-.254137E-26

  free  energy   TOTEN  =      -863.07902745 eV
  energy  without entropy=     -863.07902745  energy(sigma->0) =     -863.07902745
```

With the other k-point the same atoms gave this.

```
   1 F= -.86310359E+03 E0= -.86310359E+03  d E =-.256212E-24
```

Among the native defects, the two relaxed states gave these values.

| State | E_defect − E_perfect (eV) | Far atoms' constant (V) | E_corr (eV) | E_f against the pure elements, at E_F = 0 (eV) |
|---|---|---|---|---|
| Au-on-Tl antisite at 0 | 4.112 | 0.000 | 0.000 | 1.68 |
| Tl-on-Au antisite at 0 | −3.827 | 0.000 | 0.000 | −1.39 |

The pair's cell lies −863.0790 − (−864.1712) = 1.092 eV from the perfect one, and its largest force ended at 0.063 eV/Å. The relaxation and the second sampling of k took 16 min of wall time on 16 CPU cores. Far apart the two are cheapest at charges 0 and 0, where they cost (4.112) + (0.000) + (−3.827) + (0.000) = 0.285 eV, counting each one's difference and its correction. Their binding energy is 0.285 − (1.092) = −0.81 ± 0.02 eV, where a positive value means that they attract. The error bar covers the k-points, the corrections and the three relaxations, and leaves out strain between images and the functional. An exchange adds and removes nothing, so the pair costs 1.09 eV under any conditions.

## The Au-on-K antisite with the K-on-Au antisite

The two sites are 3.43 Å apart in the perfect crystal. VASP printed this energy after each step of the relaxation, in eV, and then these last iterations.

```
   1 F= -.85841516E+03 E0= -.85841516E+03  d E =-.717104E-21
   1 F= -.86082245E+03 E0= -.86082245E+03  d E =-.860822E+03
   2 F= -.86129428E+03 E0= -.86129428E+03  d E =-.861294E+03
   3 F= -.86159455E+03 E0= -.86159455E+03  d E =-.861595E+03
   4 F= -.86178274E+03 E0= -.86178274E+03  d E =-.861783E+03
   5 F= -.86191153E+03 E0= -.86191153E+03  d E =-.861912E+03
   6 F= -.86201850E+03 E0= -.86201850E+03  d E =-.862018E+03
   7 F= -.86215694E+03 E0= -.86215694E+03  d E =-.862157E+03
   8 F= -.86229377E+03 E0= -.86229377E+03  d E =-.862294E+03
   9 F= -.86236343E+03 E0= -.86236343E+03  d E =-.862363E+03
  10 F= -.86239503E+03 E0= -.86239503E+03  d E =-.862395E+03
  11 F= -.86241592E+03 E0= -.86241592E+03  d E =-.862416E+03
  12 F= -.86244200E+03 E0= -.86244200E+03  d E =-.862442E+03
  13 F= -.86244653E+03 E0= -.86244653E+03  d E =-.862447E+03
  14 F= -.86247210E+03 E0= -.86247210E+03  d E =-.862472E+03
  15 F= -.86249380E+03 E0= -.86249380E+03  d E =-.862494E+03
  16 F= -.86254815E+03 E0= -.86254815E+03  d E =-.862548E+03
  17 F= -.86260223E+03 E0= -.86260223E+03  d E =-.862602E+03
  18 F= -.86265107E+03 E0= -.86265107E+03  d E =-.862651E+03
  19 F= -.86271866E+03 E0= -.86271866E+03  d E =-.862719E+03
  20 F= -.86280209E+03 E0= -.86280209E+03  d E =-.862802E+03
  21 F= -.86283755E+03 E0= -.86283755E+03  d E =-.862838E+03
  22 F= -.86306734E+03 E0= -.86306734E+03  d E =-.863067E+03
  23 F= -.86298130E+03 E0= -.86298130E+03  d E =-.862981E+03
  24 F= -.86312624E+03 E0= -.86312624E+03  d E =-.863126E+03
  25 F= -.86316981E+03 E0= -.86316981E+03  d E =-.863170E+03
  26 F= -.86319740E+03 E0= -.86319740E+03  d E =-.863197E+03
  27 F= -.86318050E+03 E0= -.86318050E+03  d E =-.863180E+03
  28 F= -.86319907E+03 E0= -.86319907E+03  d E =-.863199E+03
  29 F= -.86318382E+03 E0= -.86318382E+03  d E =-.863184E+03
  30 F= -.86321543E+03 E0= -.86321543E+03  d E =-.863215E+03
  31 F= -.86321091E+03 E0= -.86321091E+03  d E =-.863211E+03
  32 F= -.86322045E+03 E0= -.86322045E+03  d E =-.863220E+03
   1 F= -.86321962E+03 E0= -.86321962E+03  d E =-.120301E-15

       N       E                     dE             d eps       ncg     rms          rms(c)
...
DAV:   2    -0.863246928243E+03    0.64854E-01   -0.29721E-01   416   0.149E+00    0.100E+00
DAV:   3    -0.863219327287E+03    0.27601E-01   -0.84527E-02   448   0.102E+00    0.388E-01
DAV:   4    -0.863220067103E+03   -0.73982E-03   -0.32180E-02   448   0.471E-01    0.240E-01
DAV:   5    -0.863219770060E+03    0.29704E-03   -0.79380E-03   440   0.268E-01    0.113E-01
DAV:   6    -0.863219635771E+03    0.13429E-03   -0.78607E-04   384   0.108E-01    0.714E-02
DAV:   7    -0.863219617270E+03    0.18501E-04   -0.70264E-04   360   0.966E-02
   1 F= -.86321962E+03 E0= -.86321962E+03  d E =-.120301E-15

  free  energy   TOTEN  =      -863.21961727 eV
  energy  without entropy=     -863.21961727  energy(sigma->0) =     -863.21961727
```

With the other k-point the same atoms gave this.

```
   1 F= -.86325047E+03 E0= -.86325047E+03  d E =-.377435E-31
```

Among the native defects, the two relaxed states gave these values.

| State | E_defect − E_perfect (eV) | Far atoms' constant (V) | E_corr (eV) | E_f against the pure elements, at E_F = 0 (eV) |
|---|---|---|---|---|
| Au-on-K antisite at 0 | −40.752 | 0.000 | 0.000 | 3.92 |
| K-on-Au antisite at 0 | 41.256 | 0.000 | 0.000 | −3.42 |

The pair's cell lies −863.2196 − (−864.1712) = 0.952 eV from the perfect one, and its largest force ended at 0.109 eV/Å. The relaxation and the second sampling of k took 15 min of wall time on 16 CPU cores. Far apart the two are cheapest at charges 0 and 0, where they cost (−40.752) + (0.000) + (41.256) + (0.000) = 0.504 eV, counting each one's difference and its correction. Their binding energy is 0.504 − (0.952) = −0.45 ± 0.03 eV, where a positive value means that they attract. The error bar covers the k-points, the corrections and the three relaxations, and leaves out strain between images and the functional. An exchange adds and removes nothing, so the pair costs 0.95 eV under any conditions.

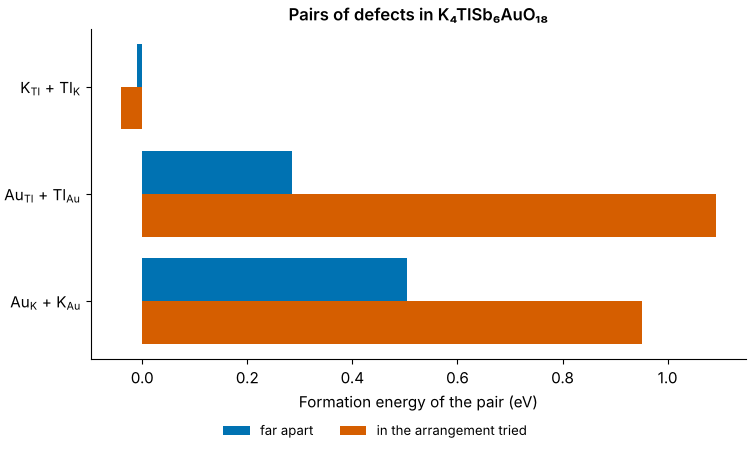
Each neutral pair's formation energy with its two defects far apart, and with the second on the nearest site of its kind to the first one's chosen site, which needn't be the closest pair in the crystal. The difference is their binding energy. A subscript is the site.

One arrangement of each pair was tried: the first defect on its chosen site, and the second on the nearest to that, which needn't be its own best. Another may bind more strongly.
